# Thermoelectric transport: Ce3Sc5Al8O24, polymorph F1

The bands are VASP's, in r²SCAN, with a Hubbard U where the polymorph has one.

The nominal charges in Ce3Sc5Al8O24 are Ce +3, Sc +3, Al +3 and O -2.

## Thermoelectric transport in Ce3Sc5Al8O24 (F1)

The values are those of state S1, which stands for the polymorph. The bands, and any rates of scattering, are those of the calculation of the carriers.

### From the bands alone

The Seebeck coefficient S is the mean entropy that a carrier takes with it, over its charge. It depends on how the time between collisions changes with energy, and not on its size, so with few carriers, all of one kind, the bands nearly settle it. Rigid bands are filled to each doping. Two simple models show how much it hangs on the scattering: one time for all carriers, and a rate in proportion to the density of states, as sound waves give. σ/τ is the conductivity for each second of that one time. A mean S is tr(σS)/tr σ, in which each direction counts by its conductivity, so off-diagonal terms can put it outside the three entries shown. The second model's rate can turn the sign of S, which is that model's doing and no prediction. Where heat excites about as many carriers as the doping gives, electrons and holes cancel in S, which then hangs on the gap and on the ratio of their times.

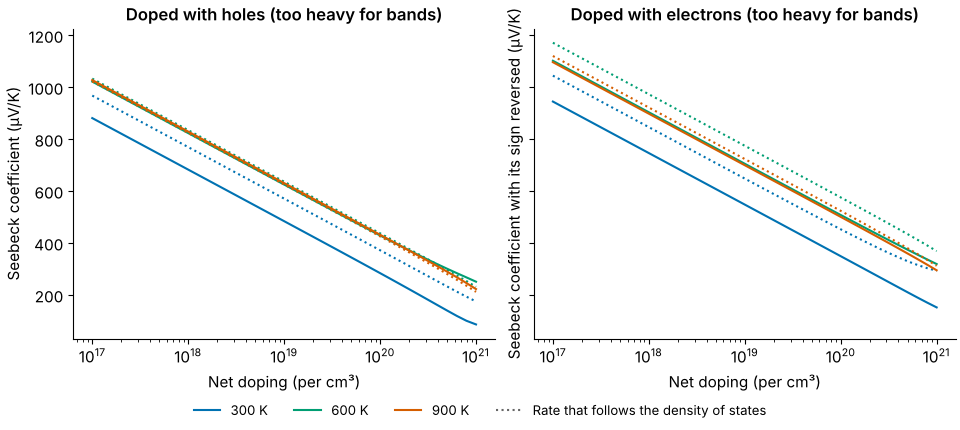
The Seebeck coefficient of Ce3Sc5Al8O24 (F1) from its bands alone, for grains side by side. Solid lines give every carrier the same time between collisions, and dotted ones a rate of scattering in proportion to the density of states. Where the carriers are too heavy for bands, the values are only formal.

With holes, which are too heavy for band transport, so that these are formal values, BoltzTraP2's sums give the following, with S in μV/K:

| T (K) | Net doping per cm³ | Fermi level into the band (eV) | S xx | S yy | S zz | Mean S | Mean S in the second model | σ/τ (S/(m s)) |
| --- | --- | --- | --- | --- | --- | --- | --- | --- |
| 300 | 10¹⁷ | −0.256 | +938 | +882 | +859 | +881 | +968 | 1.07×10¹¹ |
| 300 | 3×10¹⁷ | −0.228 | +843 | +787 | +764 | +786 | +873 | 3.20×10¹¹ |
| 300 | 10¹⁸ | −0.196 | +740 | +683 | +660 | +683 | +769 | 1.06×10¹² |
| 300 | 3×10¹⁸ | −0.168 | +645 | +588 | +565 | +588 | +675 | 3.19×10¹² |
| 300 | 10¹⁹ | −0.137 | +541 | +485 | +461 | +484 | +571 | 1.06×10¹³ |
| 300 | 3×10¹⁹ | −0.108 | +447 | +390 | +366 | +389 | +476 | 3.15×10¹³ |
| 300 | 10²⁰ | −0.076 | +346 | +284 | +259 | +284 | +372 | 1.02×10¹⁴ |
| 300 | 3×10²⁰ | −0.045 | +259 | +187 | +156 | +186 | +277 | 2.77×10¹⁴ |
| 300 | 10²¹ | −0.001 | +219 | +88 | +13 | +86 | +175 | 6.17×10¹⁴ |
| 600 | 10¹⁷ | −0.517 | +1080 | +1027 | +878 | +1022 | +1033 | 1.05×10¹¹ |
| 600 | 3×10¹⁷ | −0.460 | +985 | +932 | +784 | +927 | +938 | 3.15×10¹¹ |
| 600 | 10¹⁸ | −0.398 | +882 | +828 | +680 | +823 | +835 | 1.05×10¹² |
| 600 | 3×10¹⁸ | −0.341 | +787 | +734 | +585 | +729 | +740 | 3.15×10¹² |
| 600 | 10¹⁹ | −0.279 | +683 | +630 | +481 | +625 | +636 | 1.05×10¹³ |
| 600 | 3×10¹⁹ | −0.221 | +589 | +536 | +386 | +531 | +541 | 3.15×10¹³ |
| 600 | 10²⁰ | −0.157 | +485 | +434 | +281 | +429 | +437 | 1.05×10¹⁴ |
| 600 | 3×10²⁰ | −0.096 | +389 | +345 | +182 | +340 | +341 | 3.17×10¹⁴ |
| 600 | 10²¹ | −0.014 | +275 | +256 | +65 | +251 | +231 | 1.17×10¹⁵ |
| 900 | 10¹⁷ | −0.786 | +1041 | +1031 | +901 | +1028 | +1022 | 1.32×10¹¹ |
| 900 | 3×10¹⁷ | −0.701 | +946 | +936 | +806 | +933 | +928 | 3.95×10¹¹ |
| 900 | 10¹⁸ | −0.607 | +843 | +832 | +702 | +829 | +824 | 1.32×10¹² |
| 900 | 3×10¹⁸ | −0.522 | +748 | +738 | +608 | +734 | +729 | 3.95×10¹² |
| 900 | 10¹⁹ | −0.428 | +644 | +634 | +504 | +631 | +625 | 1.32×10¹³ |
| 900 | 3×10¹⁹ | −0.343 | +549 | +539 | +409 | +536 | +530 | 3.96×10¹³ |
| 900 | 10²⁰ | −0.248 | +444 | +435 | +304 | +432 | +425 | 1.33×10¹⁴ |
| 900 | 3×10²⁰ | −0.157 | +345 | +339 | +207 | +336 | +328 | 4.08×10¹⁴ |
| 900 | 10²¹ | −0.043 | +224 | +225 | +98 | +222 | +212 | 1.50×10¹⁵ |

With four different tenths of the k-points left out of the fit, the mean S at 300 K and 10¹⁹ holes per cm³ is +484.0, +484.1, +484.0 and +484.1.

With electrons, which are too heavy for band transport, so that these are formal values, BoltzTraP2's sums give the following, with S in μV/K:

| T (K) | Net doping per cm³ | Fermi level into the band (eV) | S xx | S yy | S zz | Mean S | Mean S in the second model | σ/τ (S/(m s)) |
| --- | --- | --- | --- | --- | --- | --- | --- | --- |
| 300 | 10¹⁷ | −0.264 | −1182 | −930 | −919 | −945 | −1045 | 5.82×10¹² |
| 300 | 3×10¹⁷ | −0.235 | −1087 | −835 | −824 | −850 | −950 | 1.75×10¹³ |
| 300 | 10¹⁸ | −0.204 | −984 | −731 | −720 | −746 | −846 | 5.82×10¹³ |
| 300 | 3×10¹⁸ | −0.176 | −889 | −637 | −626 | −652 | −752 | 1.74×10¹⁴ |
| 300 | 10¹⁹ | −0.145 | −786 | −533 | −522 | −548 | −648 | 5.81×10¹⁴ |
| 300 | 3×10¹⁹ | −0.116 | −692 | −438 | −427 | −453 | −554 | 1.73×10¹⁵ |
| 300 | 10²⁰ | −0.085 | −592 | −334 | −322 | −349 | −453 | 5.68×10¹⁵ |
| 300 | 3×10²⁰ | −0.055 | −507 | −237 | −224 | −254 | −366 | 1.62×10¹⁶ |
| 300 | 10²¹ | −0.019 | −440 | −128 | −107 | −152 | −293 | 4.49×10¹⁶ |
| 600 | 10¹⁷ | −0.541 | −1195 | −1079 | −975 | −1102 | −1171 | 6.98×10¹² |
| 600 | 3×10¹⁷ | −0.484 | −1100 | −984 | −881 | −1007 | −1077 | 2.09×10¹³ |
| 600 | 10¹⁸ | −0.422 | −996 | −880 | −777 | −904 | −973 | 6.98×10¹³ |
| 600 | 3×10¹⁸ | −0.365 | −902 | −786 | −682 | −809 | −878 | 2.09×10¹⁴ |
| 600 | 10¹⁹ | −0.302 | −798 | −682 | −579 | −705 | −775 | 6.98×10¹⁴ |
| 600 | 3×10¹⁹ | −0.245 | −703 | −588 | −484 | −611 | −680 | 2.10×10¹⁵ |
| 600 | 10²⁰ | −0.182 | −598 | −485 | −380 | −508 | −576 | 7.01×10¹⁵ |
| 600 | 3×10²⁰ | −0.123 | −500 | −394 | −286 | −416 | −479 | 2.12×10¹⁶ |
| 600 | 10²¹ | −0.051 | −384 | −302 | −186 | −319 | −369 | 7.47×10¹⁶ |
| 900 | 10¹⁷ | −0.822 | −1122 | −1094 | −1011 | −1096 | −1120 | 1.02×10¹³ |
| 900 | 3×10¹⁷ | −0.737 | −1027 | −999 | −917 | −1002 | −1026 | 3.05×10¹³ |
| 900 | 10¹⁸ | −0.644 | −923 | −895 | −813 | −898 | −922 | 1.02×10¹⁴ |
| 900 | 3×10¹⁸ | −0.558 | −829 | −800 | −718 | −803 | −827 | 3.05×10¹⁴ |
| 900 | 10¹⁹ | −0.465 | −725 | −697 | −615 | −700 | −723 | 1.02×10¹⁵ |
| 900 | 3×10¹⁹ | −0.379 | −630 | −602 | −520 | −605 | −628 | 3.05×10¹⁵ |
| 900 | 10²⁰ | −0.285 | −525 | −498 | −416 | −501 | −524 | 1.02×10¹⁶ |
| 900 | 3×10²⁰ | −0.197 | −427 | −403 | −322 | −405 | −426 | 3.13×10¹⁶ |
| 900 | 10²¹ | −0.091 | −311 | −296 | −221 | −295 | −312 | 1.12×10¹⁷ |

With four different tenths of the k-points left out of the fit, the mean S at 300 K and 10¹⁹ electrons per cm³ is −548.2, −548.0, −548.0 and −547.9.

### Limits

The error bar on a Seebeck coefficient from the bands alone is its largest change when a tenth of the k-points is left out of the fit. That covers the sampling alone, and not the functional or the model. Spin–orbit coupling is left out of S1, though heavy elements make up much of a band edge in the run that relaxed the cell, so that side's mass is uncertain. U − J is 4.3 eV on Ce f, as fixed by matching HSE06's gap in this compound. The moments were started opposed, as in the lowest of the calculated orders, and the cell ended with 1.0 μB. That state is kept at every temperature. That parts the two spins' edges by 182 meV for holes and 2 meV for electrons. Once heat disorders the moments both spins would count alike, which can double a band's effective density of states and add up to (k/e) ln 2 to the size of its Seebeck coefficient. Spin–orbit coupling is left out, though it's strong in the open f shell of Ce. So the moments are of spin alone, and wherever f states carry the current these values may be off by far more than their error bars. Any open shell's filling is the one in which the run settled, and wasn't compared with others. No power factor is given. Moments that heat has disordered would scatter the carriers and change their bands, which this calculation leaves out. The holes are so heavy that they may hop, and the Seebeck coefficient of a band then doesn't apply. The electrons are so heavy that they may hop, and the Seebeck coefficient of a band then doesn't apply. The bands are taken as rigid, and as they are at 0 K. Whether the crystal can be doped so far, or survives these temperatures, isn't decided here.
